# Molecular dynamics: survival, melting and thermal motion: Ba3Ta4Ga13, polymorph S3

Ba3Ta4Ga13 is treated as an alloy, with no charges.

Classical molecular dynamics in a learned interatomic potential, by velocity Verlet with stochastic rescaling of the velocities and of the cell, which sample the constant-temperature, constant-pressure ensemble. It asks whether the structure survives heat, where it melts, and how its atoms move. The nuclei are classical, which overstates the heat capacity and the expansion of light or stiffly bound atoms near room temperature, and understates their motion. The potential has no explicit electrons. The runs last tens of picoseconds in small boxes, so surviving them shows that nothing happens quickly, and says nothing of slow decomposition.

Polymorph S3 has several orderings. Only S3 was run, and it stands for orderings that have 100% of the weight at 300 K. No run is long enough for the orderings to come to equilibrium, so each keeps the one that it began with unless atoms are seen to move.

## The box

Relaxed again in the learned potential, the cell has 40 atoms, with a = 4.445, b = 8.151 and c = 24.120 Å, α = 93.7°, β = 95.3° and γ = 90.0°. Its volume is 21.709 Å³ per atom, 1.2% more than in r²SCAN+rVV10. This is the smallest cell with its shortest edges, and all directions below refer to it.

| Atom | Element | x | y | z |
| --- | --- | --- | --- | --- |
| 1 | Ga | 0.8182 | 0.6664 | 0.6364 |
| 2 | Ga | 0.0682 | 0.9218 | 0.1364 |
| 3 | Ga | 0.9677 | 0.5589 | 0.9354 |
| 4 | Ga | 0.8694 | 0.5119 | 0.7388 |
| 5 | Ga | 0.1872 | 0.4675 | 0.3745 |
| 6 | Ga | 0.6565 | 0.4677 | 0.3131 |
| 7 | Ga | 0.1836 | 0.1265 | 0.3673 |
| 8 | Ga | 0.3529 | 0.6855 | 0.7057 |
| 9 | Ga | 0.4575 | 0.3752 | 0.9150 |
| 10 | Ga | 0.2463 | 0.6678 | 0.4926 |
| 11 | Ga | 0.8704 | 0.8651 | 0.7409 |
| 12 | Ga | 0.0680 | 0.6016 | 0.1360 |
| 13 | Ga | 0.6509 | 0.1262 | 0.3018 |
| 14 | Ga | 0.8199 | 0.3217 | 0.6399 |
| 15 | Ga | 0.6044 | 0.9381 | 0.2088 |
| 16 | Ga | 0.3004 | 0.4671 | 0.6009 |
| 17 | Ga | 0.9216 | 0.0520 | 0.8432 |
| 18 | Ga | 0.5587 | 0.4187 | 0.1174 |
| 19 | Ga | 0.4602 | 0.0604 | 0.9205 |
| 20 | Ga | 0.8189 | 0.0042 | 0.6378 |
| 21 | Ga | 0.7025 | 0.9165 | 0.4050 |
| 22 | Ga | 0.6049 | 0.6113 | 0.2097 |
| 23 | Ga | 0.9198 | 0.3724 | 0.8395 |
| 24 | Ga | 0.7567 | 0.1676 | 0.5135 |
| 25 | Ga | 0.5577 | 0.0960 | 0.1154 |
| 26 | Ga | 0.9675 | 0.8860 | 0.9349 |
| 27 | Ba | 0.4189 | 0.7054 | 0.8378 |
| 28 | Ba | 0.0109 | 0.2409 | 0.0218 |
| 29 | Ba | 0.1501 | 0.7853 | 0.3002 |
| 30 | Ba | 0.5156 | 0.7401 | 0.0311 |
| 31 | Ba | 0.3691 | 0.1822 | 0.7383 |
| 32 | Ba | 0.1101 | 0.2796 | 0.2203 |
| 33 | Ta | 0.7133 | 0.6051 | 0.4266 |
| 34 | Ta | 0.2357 | 0.9874 | 0.4714 |
| 35 | Ta | 0.2902 | 0.1421 | 0.5803 |
| 36 | Ta | 0.2378 | 0.3410 | 0.4756 |
| 37 | Ta | 0.7046 | 0.2626 | 0.4092 |
| 38 | Ta | 0.2991 | 0.8034 | 0.5982 |
| 39 | Ta | 0.7673 | 0.4932 | 0.5347 |
| 40 | Ta | 0.7654 | 0.8527 | 0.5307 |

It was repeated 3×2×1 times, which gives 240 atoms and a box 13.3 Å wide at its narrowest. The time step was 3 fs, set by the lightest atom.

## Heating until it flows

Three independent runs began at 100 K and were heated at 20 K/ps at zero pressure, with the cell free to change size and shape. The first run's table has every element. Each row is a mean over 2 ps. An element's order is the projection of its 20 strongest Bragg amplitudes on those of the crystal at rest, Re Σ F(hkl) F₀(hkl)* / Σ |F₀(hkl)|². Vibration lowers it gently, and melting takes it to 0. Its move is the mean squared shift, in Å², of its atoms' mean positions since two rows before. The order counts as lost from where its mean over the atoms stays under 0.25, which sliding layers or turning groups can bring about too. The box flows from where every element's move stays over 1.5 Å².

| T (K) | Enthalpy (meV/atom) | V (Å³/atom) | Ga order | Ba order | Ta order | Mean order | Ga move | Ba move | Ta move |
| --- | --- | --- | --- | --- | --- | --- | --- | --- | --- |
| 120 | 0.0 | 21.844 | 0.98 | 0.99 | 0.99 | 0.99 | 0.00 | 0.00 | 0.00 |
| 160 | 8.7 | 21.861 | 0.98 | 0.99 | 0.99 | 0.98 | 0.00 | 0.00 | 0.00 |
| 199 | 19.0 | 21.927 | 0.97 | 0.98 | 0.99 | 0.98 | 0.00 | 0.00 | 0.00 |
| 239 | 30.6 | 21.939 | 0.96 | 0.97 | 0.99 | 0.97 | 0.00 | 0.00 | 0.00 |
| 279 | 39.5 | 21.969 | 0.96 | 0.97 | 0.99 | 0.97 | 0.00 | 0.00 | 0.00 |
| 319 | 50.3 | 21.957 | 0.95 | 0.97 | 0.99 | 0.96 | 0.00 | 0.00 | 0.00 |
| 358 | 63.6 | 22.068 | 0.94 | 0.96 | 0.98 | 0.95 | 0.00 | 0.00 | 0.00 |
| 398 | 70.4 | 22.102 | 0.94 | 0.96 | 0.98 | 0.95 | 0.00 | 0.00 | 0.00 |
| 438 | 85.3 | 22.154 | 0.92 | 0.95 | 0.98 | 0.94 | 0.00 | 0.00 | 0.00 |
| 478 | 91.6 | 22.146 | 0.92 | 0.95 | 0.98 | 0.94 | 0.00 | 0.00 | 0.00 |
| 518 | 101.6 | 22.203 | 0.90 | 0.94 | 0.98 | 0.92 | 0.00 | 0.00 | 0.00 |
| 557 | 108.3 | 22.145 | 0.90 | 0.94 | 0.97 | 0.92 | 0.00 | 0.00 | 0.00 |
| 597 | 124.4 | 22.135 | 0.90 | 0.93 | 0.97 | 0.92 | 0.00 | 0.00 | 0.00 |
| 637 | 129.0 | 22.391 | 0.89 | 0.94 | 0.97 | 0.91 | 0.00 | 0.00 | 0.00 |
| 677 | 150.0 | 22.453 | 0.88 | 0.93 | 0.96 | 0.90 | 0.00 | 0.00 | 0.00 |
| 716 | 171.0 | 22.492 | 0.86 | 0.91 | 0.95 | 0.89 | 0.00 | 0.00 | 0.00 |
| 756 | 171.9 | 22.521 | 0.86 | 0.91 | 0.95 | 0.89 | 0.01 | 0.00 | 0.00 |
| 796 | 180.2 | 22.446 | 0.86 | 0.90 | 0.95 | 0.88 | 0.01 | 0.00 | 0.00 |
| 836 | 195.6 | 22.629 | 0.84 | 0.91 | 0.95 | 0.87 | 0.01 | 0.00 | 0.00 |
| 876 | 211.6 | 22.805 | 0.83 | 0.89 | 0.94 | 0.86 | 0.01 | 0.00 | 0.00 |
| 915 | 220.9 | 22.782 | 0.82 | 0.90 | 0.94 | 0.85 | 0.01 | 0.01 | 0.00 |
| 955 | 238.8 | 22.850 | 0.82 | 0.88 | 0.94 | 0.85 | 0.01 | 0.00 | 0.00 |
| 995 | 242.3 | 22.782 | 0.81 | 0.88 | 0.93 | 0.84 | 0.01 | 0.01 | 0.00 |
| 1035 | 250.5 | 23.049 | 0.79 | 0.87 | 0.93 | 0.83 | 0.01 | 0.01 | 0.00 |
| 1074 | 264.2 | 23.133 | 0.77 | 0.86 | 0.93 | 0.82 | 0.02 | 0.01 | 0.01 |
| 1114 | 277.9 | 23.169 | 0.77 | 0.85 | 0.93 | 0.81 | 0.02 | 0.01 | 0.00 |
| 1154 | 277.0 | 22.949 | 0.77 | 0.85 | 0.92 | 0.81 | 0.09 | 0.01 | 0.00 |
| 1194 | 298.8 | 23.144 | 0.75 | 0.84 | 0.91 | 0.79 | 0.10 | 0.01 | 0.01 |
| 1234 | 304.6 | 23.122 | 0.75 | 0.86 | 0.92 | 0.80 | 0.02 | 0.01 | 0.00 |
| 1273 | 329.8 | 23.319 | 0.74 | 0.83 | 0.91 | 0.79 | 0.03 | 0.02 | 0.01 |
| 1313 | 338.2 | 23.421 | 0.73 | 0.82 | 0.91 | 0.78 | 0.02 | 0.01 | 0.01 |
| 1353 | 351.6 | 23.480 | 0.70 | 0.79 | 0.90 | 0.75 | 0.05 | 0.02 | 0.01 |
| 1393 | 380.9 | 23.725 | 0.68 | 0.78 | 0.90 | 0.74 | 0.06 | 0.03 | 0.01 |
| 1433 | 396.7 | 23.893 | 0.62 | 0.74 | 0.88 | 0.69 | 0.34 | 0.06 | 0.02 |
| 1472 | 415.5 | 24.108 | 0.57 | 0.73 | 0.78 | 0.63 | 0.59 | 0.06 | 0.14 |
| 1512 | 442.4 | 24.321 | 0.51 | 0.63 | 0.81 | 0.59 | 0.73 | 0.15 | 0.09 |
| 1552 | 475.6 | 24.463 | 0.35 | 0.39 | 0.74 | 0.44 | 2.39 | 0.95 | 0.05 |
| 1592 | 514.5 | 24.745 | 0.15 | 0.15 | 0.55 | 0.23 | 5.94 | 3.68 | 0.36 |
| 1631 | 534.6 | 25.074 | 0.10 | 0.11 | 0.44 | 0.17 | 8.89 | 4.80 | 0.77 |
| 1671 | 559.7 | 25.197 | 0.08 | 0.06 | 0.41 | 0.14 | 9.27 | 4.05 | 0.41 |
| 1711 | 562.1 | 24.991 | 0.08 | 0.04 | 0.33 | 0.13 | 11.43 | 7.58 | 0.60 |
| 1751 | 582.6 | 25.126 | 0.06 | 0.05 | 0.29 | 0.10 | 13.46 | 10.75 | 0.58 |
| 1791 | 599.7 | 24.997 | 0.04 | 0.06 | 0.20 | 0.07 | 15.24 | 11.84 | 1.00 |
| 1830 | 627.2 | 26.164 | 0.03 | 0.06 | 0.18 | 0.06 | 15.79 | 10.45 | 0.91 |
| 1870 | 653.6 | 26.389 | 0.03 | 0.01 | 0.15 | 0.05 | 12.35 | 12.45 | 1.04 |
| 1910 | 683.1 | 26.445 | 0.01 | 0.00 | 0.13 | 0.03 | 15.89 | 12.19 | 1.55 |
| 1950 | 677.8 | 26.420 | 0.00 | -0.02 | 0.12 | 0.02 | 19.82 | 9.68 | 1.53 |
| 1989 | 688.6 | 26.156 | 0.00 | -0.02 | 0.12 | 0.02 | 20.31 | 12.22 | 1.50 |
| 2029 | 688.4 | 26.163 | 0.01 | 0.00 | 0.14 | 0.04 | 19.76 | 12.25 | 2.65 |
| 2069 | 739.0 | 26.897 | 0.01 | -0.01 | 0.15 | 0.03 | 23.48 | 13.15 | 3.71 |
| 2109 | 762.0 | 26.891 | 0.01 | -0.03 | 0.18 | 0.04 | 22.90 | 14.65 | 4.71 |
| 2149 | 754.8 | 26.669 | 0.00 | 0.00 | 0.16 | 0.03 | 24.64 | 19.05 | 4.73 |
| 2188 | 760.3 | 26.892 | 0.00 | -0.01 | 0.19 | 0.04 | 24.59 | 18.22 | 3.23 |

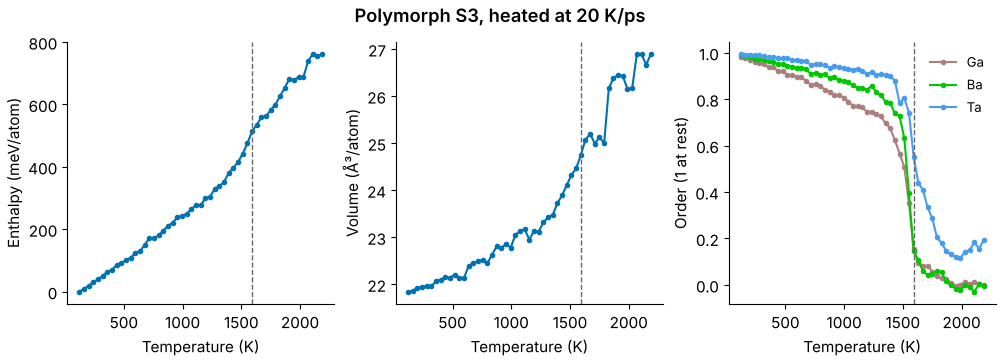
The enthalpy (from the first point), volume and each element's order as polymorph S3 is heated at 20 K/ps in the learned potential. The dashed line, at 1592 K, is where the order's mean over the atoms falls under 0.25 for good.

Heated at 20 K/ps, the crystal lost its order at about 1592 K, and all its atoms flowed from about 2029 K.

Another run, with the order's mean over the atoms, and the least move among the elements:

| T (K) | Enthalpy (meV/atom) | V (Å³/atom) | Mean order | Move |
| --- | --- | --- | --- | --- |
| 120 | 0.0 | 21.841 | 0.99 | 0.00 |
| 160 | 10.2 | 21.880 | 0.98 | 0.00 |
| 199 | 23.8 | 21.908 | 0.98 | 0.00 |
| 239 | 30.7 | 21.930 | 0.97 | 0.00 |
| 279 | 43.2 | 21.986 | 0.96 | 0.00 |
| 319 | 51.9 | 21.994 | 0.96 | 0.00 |
| 358 | 64.0 | 22.069 | 0.96 | 0.00 |
| 398 | 72.0 | 22.112 | 0.95 | 0.00 |
| 438 | 80.0 | 22.129 | 0.94 | 0.00 |
| 478 | 97.3 | 22.248 | 0.93 | 0.00 |
| 518 | 109.5 | 22.330 | 0.93 | 0.00 |
| 557 | 113.7 | 22.259 | 0.92 | 0.00 |
| 597 | 131.3 | 22.343 | 0.91 | 0.00 |
| 637 | 144.2 | 22.321 | 0.90 | 0.00 |
| 677 | 153.4 | 22.422 | 0.90 | 0.00 |
| 716 | 155.7 | 22.317 | 0.90 | 0.00 |
| 756 | 177.7 | 22.569 | 0.89 | 0.00 |
| 796 | 184.7 | 22.547 | 0.88 | 0.00 |
| 836 | 193.2 | 22.544 | 0.88 | 0.00 |
| 876 | 210.4 | 22.734 | 0.87 | 0.00 |
| 915 | 221.7 | 22.725 | 0.85 | 0.00 |
| 955 | 241.2 | 22.917 | 0.84 | 0.00 |
| 995 | 247.4 | 22.837 | 0.85 | 0.00 |
| 1035 | 261.3 | 23.020 | 0.83 | 0.01 |
| 1074 | 271.5 | 22.888 | 0.82 | 0.00 |
| 1114 | 292.3 | 23.125 | 0.80 | 0.01 |
| 1154 | 281.7 | 23.088 | 0.80 | 0.01 |
| 1194 | 301.2 | 23.202 | 0.80 | 0.00 |
| 1234 | 319.0 | 23.421 | 0.77 | 0.01 |
| 1273 | 329.3 | 23.445 | 0.74 | 0.01 |
| 1313 | 348.0 | 23.449 | 0.70 | 0.01 |
| 1353 | 359.8 | 23.291 | 0.69 | 0.01 |
| 1393 | 376.6 | 23.524 | 0.67 | 0.01 |
| 1433 | 397.8 | 23.705 | 0.66 | 0.01 |
| 1472 | 417.1 | 23.944 | 0.65 | 0.01 |
| 1512 | 427.1 | 23.978 | 0.60 | 0.01 |
| 1552 | 469.1 | 24.214 | 0.53 | 0.04 |
| 1592 | 516.9 | 24.739 | 0.33 | 0.20 |
| 1631 | 555.8 | 24.987 | 0.23 | 0.35 |
| 1671 | 585.0 | 25.459 | 0.16 | 0.87 |
| 1711 | 582.4 | 25.483 | 0.12 | 1.11 |
| 1751 | 607.4 | 25.518 | 0.07 | 1.03 |
| 1791 | 620.4 | 25.341 | 0.04 | 1.47 |
| 1830 | 651.8 | 25.765 | 0.02 | 1.22 |
| 1870 | 668.3 | 26.306 | 0.04 | 1.15 |
| 1910 | 692.9 | 26.738 | 0.03 | 1.30 |
| 1950 | 704.9 | 26.515 | 0.05 | 2.40 |
| 1989 | 699.7 | 25.955 | 0.04 | 4.61 |
| 2029 | 705.2 | 26.230 | 0.04 | 3.21 |
| 2069 | 724.2 | 26.365 | 0.02 | 2.83 |
| 2109 | 712.0 | 26.026 | 0.02 | 3.42 |

Another run, with the order's mean over the atoms, and the least move among the elements:

| T (K) | Enthalpy (meV/atom) | V (Å³/atom) | Mean order | Move |
| --- | --- | --- | --- | --- |
| 120 | 0.0 | 21.878 | 0.99 | 0.00 |
| 160 | 9.8 | 21.897 | 0.98 | 0.00 |
| 199 | 21.0 | 21.966 | 0.97 | 0.00 |
| 239 | 32.2 | 21.983 | 0.97 | 0.00 |
| 279 | 43.0 | 21.993 | 0.97 | 0.00 |
| 319 | 53.2 | 22.080 | 0.96 | 0.00 |
| 358 | 64.6 | 22.117 | 0.95 | 0.00 |
| 398 | 70.2 | 21.990 | 0.95 | 0.00 |
| 438 | 83.9 | 22.064 | 0.94 | 0.00 |
| 478 | 90.1 | 22.163 | 0.93 | 0.00 |
| 518 | 108.9 | 22.186 | 0.92 | 0.00 |
| 557 | 117.3 | 22.247 | 0.91 | 0.00 |
| 597 | 125.9 | 22.331 | 0.91 | 0.00 |
| 637 | 137.2 | 22.429 | 0.91 | 0.00 |
| 677 | 147.4 | 22.476 | 0.90 | 0.00 |
| 716 | 157.7 | 22.501 | 0.89 | 0.00 |
| 756 | 173.5 | 22.471 | 0.88 | 0.00 |
| 796 | 182.2 | 22.691 | 0.88 | 0.00 |
| 836 | 191.5 | 22.818 | 0.88 | 0.00 |
| 876 | 214.1 | 22.713 | 0.85 | 0.00 |
| 915 | 224.4 | 22.774 | 0.84 | 0.00 |
| 955 | 220.8 | 22.807 | 0.85 | 0.00 |
| 995 | 235.7 | 22.751 | 0.84 | 0.00 |
| 1035 | 246.7 | 22.994 | 0.82 | 0.00 |
| 1074 | 268.9 | 23.037 | 0.81 | 0.00 |
| 1114 | 282.9 | 23.050 | 0.81 | 0.00 |
| 1154 | 286.1 | 23.125 | 0.81 | 0.00 |
| 1194 | 291.6 | 22.928 | 0.81 | 0.00 |
| 1234 | 308.4 | 23.142 | 0.79 | 0.01 |
| 1273 | 331.3 | 23.268 | 0.78 | 0.00 |
| 1313 | 335.7 | 23.100 | 0.78 | 0.01 |
| 1353 | 339.4 | 23.363 | 0.79 | 0.01 |
| 1393 | 361.0 | 23.524 | 0.76 | 0.02 |
| 1433 | 388.5 | 23.710 | 0.74 | 0.01 |
| 1472 | 417.7 | 23.824 | 0.68 | 0.03 |
| 1512 | 437.1 | 23.908 | 0.61 | 0.01 |
| 1552 | 491.5 | 24.681 | 0.48 | 0.05 |
| 1592 | 515.9 | 24.778 | 0.25 | 0.40 |
| 1631 | 549.7 | 24.888 | 0.15 | 0.77 |
| 1671 | 562.7 | 25.009 | 0.12 | 0.95 |
| 1711 | 585.4 | 25.535 | 0.11 | 0.47 |
| 1751 | 590.7 | 25.405 | 0.08 | 0.51 |
| 1791 | 628.1 | 25.565 | 0.08 | 0.85 |
| 1830 | 633.4 | 25.505 | 0.03 | 1.96 |
| 1870 | 625.6 | 25.338 | 0.06 | 2.18 |
| 1910 | 656.2 | 25.616 | 0.05 | 1.65 |
| 1950 | 670.8 | 26.203 | 0.05 | 1.15 |
| 1989 | 678.1 | 26.183 | 0.06 | 1.35 |
| 2029 | 679.3 | 26.131 | 0.04 | 0.58 |
| 2069 | 703.0 | 26.384 | 0.02 | 0.68 |
| 2109 | 731.8 | 26.590 | 0.02 | 0.95 |
| 2149 | 727.7 | 26.349 | 0.02 | 1.15 |
| 2188 | 759.9 | 26.841 | 0.01 | 2.66 |
| 2228 | 782.5 | 26.910 | 0.03 | 3.30 |
| 2268 | 796.8 | 26.800 | 0.02 | 2.69 |
| 2308 | 789.1 | 26.903 | 0.02 | 3.62 |
| 2347 | 843.9 | 27.396 | 0.02 | 4.29 |

Read in the same way, the runs give:

| Run | Order lost (K) | Flows (K) |
| --- | --- | --- |
| 1 | 1592 | 2029 |
| 2 | 1631 | 1950 |
| 3 | 1592 | 2188 |

Over 3 independent heating runs the order was lost at 1605 ± 20 K. That error is the runs' scatter, and leaves out the potential's own. It is the standard error of the mean, or half the step between rows if that is larger.

## The crystal beside its own melt

A second copy of the box was melted, and cooled to 1230 K. That melt and the crystal were each followed there for 8 ps at zero pressure. The enthalpy is from the crystal at rest. Errors are from five blocks, and are doubled, since blocks so short are correlated.

|  | Enthalpy (meV/atom) | V (Å³/atom) |
| --- | --- | --- |
| Crystal | 349.8 ± 7.8 | 23.288 ± 0.119 |
| Melt | 457.5 ± 4.9 | 24.320 ± 0.201 |

So the heat of melting at that temperature is 457.5 − 349.8 = 108 ± 9 meV per atom, and the volume changes by 24.320/23.288 − 1 = 4%. A melt that is thick at that temperature may not have had time to settle, which those errors leave out.

A surface takes away the barrier to melting, so such a melt was stacked on a slab of the crystal 49.0 Å thick, cut across the c axis where that leaves the least dipole. That gave 720 atoms, 76.0 Å long, with two interfaces of 227 Å². Copies settled for 4 ps at each temperature and then ran for 40 ps at zero pressure. Melting takes up heat and freezing gives it out, so the enthalpy shows which side grows. The table has it in meV per atom, from the mean of each run's first three values.

| Time (ps) | 1000 K | 1130 K | 1250 K | 1380 K | 1500 K | 1630 K |
| --- | --- | --- | --- | --- | --- | --- |
| 1 | 3.7 | 2.4 | -5.9 | -4.9 | -9.6 | -10.6 |
| 3 | -2.5 | 1.6 | 2.8 | -4.5 | 3.6 | 9.9 |
| 5 | -1.2 | -4.0 | 3.0 | 9.4 | 6.0 | 0.7 |
| 7 | -1.0 | 0.7 | -0.3 | 6.0 | 5.3 | 3.1 |
| 9 | -3.8 | 4.5 | 2.0 | 10.2 | 12.6 | 0.5 |
| 11 | -5.8 | 7.7 | 8.8 | 3.1 | 16.6 | 11.2 |
| 13 | -2.3 | 3.5 | 15.5 | -2.0 | 20.0 | 6.7 |
| 15 | 2.4 | 3.7 | 21.5 | 7.1 | 21.7 | 7.2 |
| 17 | -5.2 | 4.3 | 18.6 | 13.0 | 27.1 | 16.2 |
| 19 | -6.6 | 13.6 | 21.8 | 19.8 | 29.3 | 5.8 |
| 21 | -6.8 | 2.6 | 29.8 | 18.5 | 36.3 | 22.6 |
| 23 | -3.2 | 4.0 | 14.9 | 15.6 | 35.8 | 9.0 |
| 25 | -4.6 | 6.3 | 11.9 | 24.1 | 41.7 | 0.9 |
| 27 | -7.6 | 15.5 | 17.3 | 10.7 | 42.5 | 11.7 |
| 29 | -8.1 | 14.5 | 23.9 | 18.3 | 38.8 | 5.2 |
| 31 | -5.7 | 11.0 | 25.8 | 14.3 | 47.2 | 21.7 |
| 33 | -7.6 | 7.9 | 20.0 | 18.6 | 43.0 | 15.3 |
| 35 | -10.9 | 14.8 | 27.1 | 10.8 | 21.9 | 5.1 |
| 37 | -20.2 | 15.9 | 28.0 | 18.2 | 20.3 | 16.9 |
| 39 | -11.5 | 5.9 | 24.7 | 14.0 | 30.7 | 19.4 |

The mean of the last three values, over the heat of melting of 108 meV per atom, is the run's rise, which is about the share of the box that melted between those times. It misses what melted sooner, so it can be small in a hot run whose slab has gone. Its error is from the scatter between successive values, taken 1.6 times since they are correlated. The table also gives the share of each element's atoms in the slab that ended within 1.5 Å of where they began, and the share of the melt's atoms within 0.7 Å of the crystal's lattice, carried on beyond its faces, at the start and at the end. A run melts if its rise is over 6% and over twice its error. If instead no element kept 30% of its places, its slab counts as gone, by melting while it settled, provided that a colder run melted. Otherwise it has only left its places, as sliding would do too. It grows if half the melt ends on the lattice, or if the enthalpy fell by 6% and the share on the lattice rose by 10 points, since a cold melt also gives out heat by relaxing.

| T (K) | Rise (%) | Ga kept (%) | Ba kept (%) | Ta kept (%) | Melt on the lattice (%) | Verdict |
| --- | --- | --- | --- | --- | --- | --- |
| 1000 | -13 ± 4 | 88 | 92 | 100 | 9 to 6 | steady |
| 1130 | 11 ± 5 | 78 | 83 | 100 | 5 to 6 | melts |
| 1250 | 25 ± 5 | 60 | 67 | 94 | 5 to 2 | melts |
| 1380 | 13 ± 6 | 53 | 61 | 93 | 2 to 3 | melts |
| 1500 | 23 ± 6 | 1 | 1 | 0 | 4 to 4 | melts |
| 1630 | 13 ± 9 | 0 | 0 | 1 | 2 to 2 | slab gone |

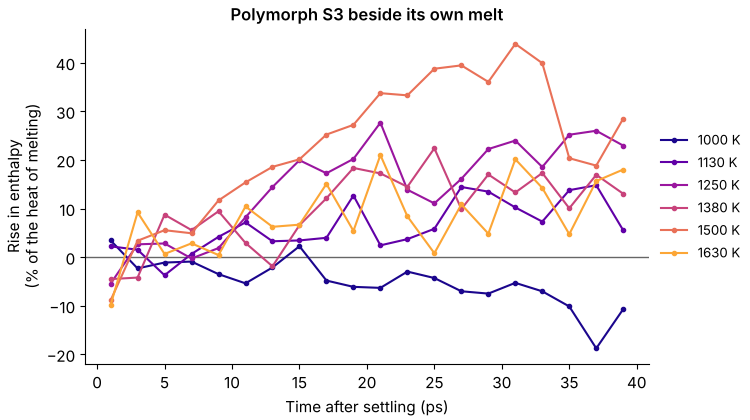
The enthalpy of a box of polymorph S3 and its melt against time, at 6 temperatures, from each run's start and as a share of the heat of melting. A rising line is melting, and a falling one is growth or a relaxing melt. A level line is a slab that neither melts nor grows, or one that has already gone. At 1630 K the slab had gone, but any rise from the run's start to its end is too small or too uncertain to show by itself that it melted.

Beside its own melt it melted from 1130 K, and at 1000 K did not clearly melt in 40 ps. It was never seen to grow, so the melting point may be well below 1130 K, and below runs in which the slab stood. A complex crystal grows far more slowly than it melts, and a slab this thin can melt a little below the bulk. This is melting to a liquid of the same composition, and a real sample may first split into other compounds, which takes longer than any of these runs.

## Runs at fixed temperatures

Independent runs began from the crystal at rest. Each settled for 10 ps and was measured for 20 ps at zero pressure, and then ran for 20 ps in its mean cell with a weak thermostat, so that the vibrations are undisturbed. The temperatures were chosen from the runs above. The enthalpy is measured from the crystal at rest, and errors are from five blocks.

| T set (K) | T found (K) | Enthalpy (meV/atom) | V (Å³/atom) | a (Å) | b (Å) | c (Å) | α (°) | β (°) | γ (°) |
| --- | --- | --- | --- | --- | --- | --- | --- | --- | --- |
| 300 | 298 | 78.2 ± 0.5 | 22.013 ± 0.014 | 4.469 ± 0.004 | 8.187 ± 0.005 | 24.221 ± 0.019 | 93.77 ± 0.03 | 95.26 ± 0.07 | 89.90 ± 0.03 |
| 500 | 508 | 135.2 ± 1.7 | 22.279 ± 0.032 | 4.482 ± 0.004 | 8.214 ± 0.005 | 24.363 ± 0.048 | 93.50 ± 0.08 | 95.45 ± 0.11 | 90.07 ± 0.08 |
| 675 | 669 | 179.8 ± 2.7 | 22.452 ± 0.030 | 4.504 ± 0.001 | 8.235 ± 0.003 | 24.376 ± 0.033 | 93.79 ± 0.10 | 95.35 ± 0.12 | 90.01 ± 0.09 |
| 850 | 849 | 230.7 ± 3.3 | 22.648 ± 0.032 | 4.515 ± 0.011 | 8.255 ± 0.011 | 24.467 ± 0.082 | 93.74 ± 0.07 | 95.21 ± 0.11 | 90.00 ± 0.15 |
| 1050 | 1048 | 289.2 ± 2.5 | 22.957 ± 0.031 | 4.544 ± 0.006 | 8.291 ± 0.005 | 24.538 ± 0.017 | 93.97 ± 0.11 | 95.19 ± 0.09 | 89.76 ± 0.16 |

A run that is still changing shows a drift. These are successive tenths of each measured stretch, as the enthalpy in meV per atom and V in Å³ per atom.

| Tenth | 300 K | 500 K | 675 K | 850 K | 1050 K |
| --- | --- | --- | --- | --- | --- |
| 1 | 77.3, 21.906 | 132.2, 22.162 | 184.3, 22.488 | 234.8, 22.615 | 306.1, 23.107 |
| 2 | 77.7, 22.054 | 130.9, 22.149 | 178.7, 22.435 | 238.9, 22.721 | 284.9, 22.943 |
| 3 | 78.7, 22.003 | 130.9, 22.304 | 176.8, 22.369 | 235.8, 22.674 | 276.0, 22.911 |
| 4 | 76.2, 22.029 | 137.2, 22.237 | 171.9, 22.316 | 242.4, 22.678 | 287.9, 22.903 |
| 5 | 79.7, 21.997 | 142.6, 22.359 | 180.6, 22.488 | 221.8, 22.585 | 284.6, 22.947 |
| 6 | 78.4, 21.986 | 140.1, 22.296 | 182.4, 22.436 | 224.3, 22.779 | 291.6, 23.063 |
| 7 | 77.7, 22.040 | 135.8, 22.347 | 186.2, 22.449 | 217.1, 22.450 | 290.4, 22.848 |
| 8 | 76.6, 21.996 | 136.7, 22.295 | 190.1, 22.499 | 229.3, 22.591 | 282.5, 22.874 |
| 9 | 76.9, 22.048 | 130.3, 22.306 | 173.4, 22.487 | 229.7, 22.686 | 291.1, 23.029 |
| 10 | 83.1, 22.072 | 135.0, 22.332 | 173.6, 22.557 | 232.9, 22.701 | 296.9, 22.944 |

Straight lines were put through the runs at 300, 500, 675, 850 and 1050 K. They take the two coldest runs, and further ones for as long as the framework stands, no element diffuses and the relaxed frame stays within 3 meV per atom of the coldest's (below). A line's slope is Σ (T − T̄) y / Σ (T − T̄)², where T is the temperature found and Σ (T − T̄)² = 339457 K². With y = ln V, the volume's expansion is 18.544/339457 = 55 ± 2 × 10⁻⁶/K. The same for a, b and c gives 22 ± 2, 16 ± 1 and 17 ± 2 × 10⁻⁶/K. With y the enthalpy in meV, the heat capacity is 95417/339457 = 0.2811 meV/K per atom, or 3.26 ± 0.04 k. The errors are from the blocks' errors, or from the points' scatter about the line where that is larger. These are means over that range with classical nuclei, and a classical harmonic crystal has exactly 3 k.

## Whether it survives

The last frame of each run was relaxed at 0 K, cell and all. A crystal that only vibrated returns to its starting energy, one that gathered defects ends above it, and an end below it is a lower structure or distortion that this box can hold. The framework counts as standing if the order's mean over the atoms is over 0.2 and some element's is over 0.3.

| T (K) | Ga order | Ba order | Ta order | Mean order | Relaxed energy (meV/atom) | Relaxed V (Å³/atom) | Atoms off their sites |
| --- | --- | --- | --- | --- | --- | --- | --- |
| 300 | 0.95 | 0.97 | 0.99 | 0.96 | 0.0 | 21.711 | 0 |
| 500 | 0.91 | 0.94 | 0.97 | 0.93 | 0.0 | 21.710 | 0 |
| 675 | 0.87 | 0.92 | 0.96 | 0.90 | 0.0 | 21.710 | 0 |
| 850 | 0.84 | 0.90 | 0.95 | 0.87 | 0.0 | 21.709 | 0 |
| 1050 | 0.81 | 0.88 | 0.94 | 0.84 | 0.0 | 21.711 | 0 |

The framework stood for 50 ps at 300, 500, 675, 850 and 1050 K. Relaxed at 0 K, the last frame from 300, 500, 675, 850 and 1050 K returned to the starting structure. No element's own diffusion was resolved while the framework stood.

## Thermal motion

The atoms' paths were followed over the last 40 ps of each run.

The mean squared displacement of Ga, in Å²:

| Time (ps) | 300 K | 500 K | 675 K | 850 K | 1050 K |
| --- | --- | --- | --- | --- | --- |
| 0.05 | 0.024 | 0.041 | 0.055 | 0.068 | 0.085 |
| 0.10 | 0.063 | 0.110 | 0.148 | 0.185 | 0.232 |
| 0.15 | 0.083 | 0.148 | 0.203 | 0.258 | 0.327 |
| 0.26 | 0.093 | 0.173 | 0.240 | 0.314 | 0.404 |
| 0.46 | 0.078 | 0.149 | 0.217 | 0.290 | 0.378 |
| 0.77 | 0.065 | 0.128 | 0.177 | 0.246 | 0.324 |
| 1.33 | 0.069 | 0.130 | 0.191 | 0.256 | 0.339 |
| 2.29 | 0.073 | 0.137 | 0.196 | 0.261 | 0.340 |
| 3.98 | 0.069 | 0.129 | 0.191 | 0.261 | 0.351 |
| 6.02 | 0.069 | 0.138 | 0.194 | 0.249 | 0.348 |
| 8.01 | 0.069 | 0.132 | 0.196 | 0.257 | 0.343 |
| 10.00 | 0.072 | 0.133 | 0.192 | 0.262 | 0.336 |
| 11.98 | 0.070 | 0.134 | 0.186 | 0.271 | 0.344 |
| 13.97 | 0.072 | 0.140 | 0.183 | 0.259 | 0.356 |
| 16.01 | 0.072 | 0.134 | 0.198 | 0.258 | 0.348 |

The mean squared displacement of Ba, in Å²:

| Time (ps) | 300 K | 500 K | 675 K | 850 K | 1050 K |
| --- | --- | --- | --- | --- | --- |
| 0.05 | 0.013 | 0.023 | 0.031 | 0.038 | 0.046 |
| 0.10 | 0.043 | 0.076 | 0.103 | 0.128 | 0.155 |
| 0.15 | 0.072 | 0.129 | 0.175 | 0.220 | 0.267 |
| 0.26 | 0.086 | 0.161 | 0.224 | 0.289 | 0.362 |
| 0.46 | 0.050 | 0.102 | 0.143 | 0.197 | 0.256 |
| 0.77 | 0.058 | 0.115 | 0.154 | 0.203 | 0.259 |
| 1.33 | 0.053 | 0.103 | 0.150 | 0.193 | 0.257 |
| 2.29 | 0.059 | 0.111 | 0.158 | 0.203 | 0.256 |
| 3.98 | 0.053 | 0.102 | 0.155 | 0.201 | 0.269 |
| 6.02 | 0.055 | 0.109 | 0.150 | 0.198 | 0.262 |
| 8.01 | 0.054 | 0.107 | 0.163 | 0.193 | 0.263 |
| 10.00 | 0.058 | 0.106 | 0.147 | 0.204 | 0.262 |
| 11.98 | 0.055 | 0.103 | 0.157 | 0.210 | 0.263 |
| 13.97 | 0.057 | 0.116 | 0.153 | 0.209 | 0.281 |
| 16.01 | 0.056 | 0.110 | 0.156 | 0.187 | 0.251 |

The mean squared displacement of Ta, in Å²:

| Time (ps) | 300 K | 500 K | 675 K | 850 K | 1050 K |
| --- | --- | --- | --- | --- | --- |
| 0.05 | 0.009 | 0.016 | 0.022 | 0.026 | 0.034 |
| 0.10 | 0.024 | 0.043 | 0.060 | 0.073 | 0.096 |
| 0.15 | 0.031 | 0.056 | 0.081 | 0.101 | 0.134 |
| 0.26 | 0.031 | 0.056 | 0.083 | 0.109 | 0.145 |
| 0.46 | 0.028 | 0.053 | 0.081 | 0.112 | 0.144 |
| 0.77 | 0.023 | 0.046 | 0.064 | 0.090 | 0.119 |
| 1.33 | 0.024 | 0.044 | 0.068 | 0.095 | 0.127 |
| 2.29 | 0.026 | 0.049 | 0.071 | 0.099 | 0.127 |
| 3.98 | 0.024 | 0.043 | 0.069 | 0.096 | 0.128 |
| 6.02 | 0.027 | 0.049 | 0.068 | 0.095 | 0.126 |
| 8.01 | 0.025 | 0.047 | 0.071 | 0.095 | 0.126 |
| 10.00 | 0.026 | 0.047 | 0.071 | 0.094 | 0.118 |
| 11.98 | 0.025 | 0.051 | 0.072 | 0.091 | 0.129 |
| 13.97 | 0.026 | 0.050 | 0.068 | 0.100 | 0.125 |
| 16.01 | 0.026 | 0.047 | 0.071 | 0.103 | 0.125 |

U is the variance of an atom's position along one direction, for the atoms that kept to one site, with their mean position over each picosecond within 1 Å of it, and B = 8π²U is the thermal factor that diffraction would measure. Their errors are from the scatter among copies of one site, and from how far the run was off its temperature, and are doubled, since the copies don't move independently. The counts and the furthest move compare an atom's mean position in the last picosecond with that in the first, so they leave out vibration and fast turning. D is a sixth of the slope of the mean squared displacement, between a tenth and four tenths of the run. It is resolved if it's over three times its error, from resampling the atoms, and ten atoms went beyond 2 Å, or if it's over twice its error and five went beyond 6 Å. The element then diffuses if two went beyond 6 Å, and otherwise D is an upper limit. Short of that, it changes place if any atom went beyond 2 Å, and strays if over a quarter of its atoms didn't keep to one site. Otherwise it vibrates, off its site if half its atoms ended over 0.5 Å from any.

| T (K) | Element | Atoms | Kept one site | Median from a site (Å) | U (Å²) | B (Å²) | Over 2 Å | Over 6 Å | Furthest (Å) | D (cm²/s) | Verdict |
| --- | --- | --- | --- | --- | --- | --- | --- | --- | --- | --- | --- |
| 300 | Ga | 156 | 156 | 0.02 | 0.0118 ± 0.0003 | 0.93 ± 0.02 | 0 | 0 | 0.2 | not resolved | vibrates |
| 300 | Ba | 36 | 36 | 0.02 | 0.0095 ± 0.0003 | 0.75 ± 0.02 | 0 | 0 | 0.1 | not resolved | vibrates |
| 300 | Ta | 48 | 48 | 0.02 | 0.0042 ± 0.0001 | 0.33 ± 0.01 | 0 | 0 | 0.1 | not resolved | vibrates |
| 500 | Ga | 156 | 156 | 0.04 | 0.0224 ± 0.0008 | 1.77 ± 0.06 | 0 | 0 | 0.2 | not resolved | vibrates |
| 500 | Ba | 36 | 36 | 0.04 | 0.0181 ± 0.0007 | 1.43 ± 0.05 | 0 | 0 | 0.1 | not resolved | vibrates |
| 500 | Ta | 48 | 48 | 0.03 | 0.0079 ± 0.0003 | 0.63 ± 0.02 | 0 | 0 | 0.1 | not resolved | vibrates |
| 675 | Ga | 156 | 156 | 0.06 | 0.0321 ± 0.0007 | 2.53 ± 0.06 | 0 | 0 | 0.4 | not resolved | vibrates |
| 675 | Ba | 36 | 36 | 0.05 | 0.0253 ± 0.0007 | 1.99 ± 0.05 | 0 | 0 | 0.2 | not resolved | vibrates |
| 675 | Ta | 48 | 48 | 0.03 | 0.0117 ± 0.0003 | 0.92 ± 0.02 | 0 | 0 | 0.1 | not resolved | vibrates |
| 850 | Ga | 156 | 156 | 0.06 | 0.0430 ± 0.0007 | 3.39 ± 0.05 | 0 | 0 | 0.4 | not resolved | vibrates |
| 850 | Ba | 36 | 36 | 0.06 | 0.0336 ± 0.0005 | 2.65 ± 0.04 | 0 | 0 | 0.2 | not resolved | vibrates |
| 850 | Ta | 48 | 48 | 0.04 | 0.0159 ± 0.0002 | 1.25 ± 0.02 | 0 | 0 | 0.2 | not resolved | vibrates |
| 1050 | Ga | 156 | 156 | 0.09 | 0.0567 ± 0.0008 | 4.48 ± 0.07 | 0 | 0 | 0.4 | not resolved | vibrates |
| 1050 | Ba | 36 | 36 | 0.08 | 0.0427 ± 0.0009 | 3.38 ± 0.07 | 0 | 0 | 0.2 | not resolved | vibrates |
| 1050 | Ta | 48 | 48 | 0.05 | 0.0209 ± 0.0004 | 1.65 ± 0.03 | 0 | 0 | 0.3 | not resolved | vibrates |

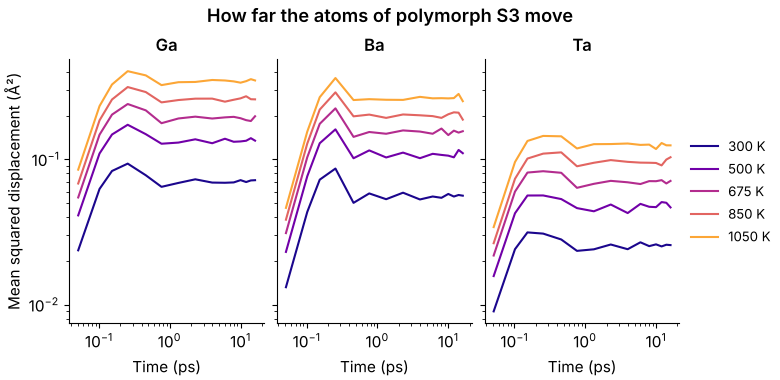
Each element's mean squared displacement against time in polymorph S3, with no defects put in. A level line is bounded motion, such as vibration or a group's turning, and one that keeps rising is hopping, diffusion or the sliding of layers or chains.

## Radial distributions

g(r) is the density of one element's atoms at a distance r from another's, over their mean density. It was gathered in the mean cell in steps of 0.05 Å, and is printed in steps of 0.1 Å from the first that isn't empty.

At 300 K:

| r (Å) | Ga–Ga | Ga–Ba | Ga–Ta | Ba–Ba | Ba–Ta | Ta–Ta |
| --- | --- | --- | --- | --- | --- | --- |
| 2.35 | 0.01 | 0 | 0 | 0 | 0 | 0 |
| 2.45 | 0.30 | 0 | 0 | 0 | 0 | 0 |
| 2.55 | 1.69 | 0 | 0.75 | 0 | 0 | 0 |
| 2.65 | 3.71 | 0 | 4.51 | 0 | 0 | 1.03 |
| 2.75 | 4.07 | 0 | 6.86 | 0 | 0 | 10.39 |
| 2.85 | 2.96 | 0 | 5.48 | 0 | 0 | 16.82 |
| 2.95 | 1.73 | 0.01 | 2.92 | 0 | 0 | 8.84 |
| 3.05 | 0.91 | 0.26 | 1.38 | 0 | 0 | 3.07 |
| 3.15 | 0.61 | 0.80 | 0.53 | 0 | 0 | 1.76 |
| 3.25 | 0.37 | 1.95 | 0.16 | 0 | 0 | 1.56 |
| 3.35 | 0.21 | 4.42 | 0.04 | 0 | 0 | 3.90 |
| 3.45 | 0.12 | 6.60 | 0 | 0 | 0 | 5.19 |
| 3.55 | 0.13 | 6.53 | 0 | 0 | 0.04 | 3.89 |
| 3.65 | 0.30 | 4.14 | 0 | 0 | 0.13 | 2.99 |
| 3.75 | 0.53 | 2.07 | 0.01 | 0 | 0.36 | 1.91 |
| 3.85 | 0.71 | 1.04 | 0.03 | 0 | 0.29 | 2.01 |
| 3.95 | 0.69 | 0.63 | 0.08 | 0 | 0.33 | 1.82 |
| 4.05 | 0.57 | 0.51 | 0.10 | 0.04 | 0.56 | 0.72 |
| 4.15 | 0.49 | 0.43 | 0.22 | 0.24 | 0.65 | 0.24 |
| 4.25 | 0.50 | 0.38 | 0.64 | 1.09 | 0.63 | 0.25 |
| 4.35 | 0.81 | 0.37 | 0.87 | 3.14 | 0.57 | 1.48 |
| 4.45 | 1.28 | 0.37 | 0.72 | 5.57 | 0.39 | 4.13 |
| 4.55 | 1.62 | 0.35 | 0.73 | 6.22 | 0.22 | 3.25 |
| 4.65 | 1.74 | 0.26 | 0.98 | 5.83 | 0.06 | 1.40 |
| 4.75 | 1.57 | 0.18 | 1.19 | 3.84 | 0.01 | 2.46 |
| 4.85 | 1.31 | 0.10 | 1.33 | 2.62 | 0.12 | 5.28 |
| 4.95 | 1.15 | 0.06 | 1.33 | 0.84 | 0.43 | 2.92 |
| 5.05 | 1.24 | 0.07 | 1.44 | 0.20 | 0.74 | 0.79 |
| 5.15 | 1.47 | 0.17 | 2.25 | 0.01 | 0.64 | 1.49 |
| 5.25 | 1.48 | 0.34 | 2.80 | 0 | 0.26 | 4.45 |
| 5.35 | 1.29 | 0.55 | 2.29 | 0 | 0.07 | 5.67 |
| 5.45 | 1.09 | 0.78 | 1.46 | 0 | 0.08 | 3.75 |
| 5.55 | 0.86 | 1.21 | 0.93 | 0 | 0.33 | 2.04 |
| 5.65 | 0.51 | 1.74 | 0.60 | 0 | 0.53 | 2.26 |
| 5.75 | 0.33 | 2.07 | 0.40 | 0 | 0.77 | 1.87 |
| 5.85 | 0.32 | 2.25 | 0.45 | 0 | 1.39 | 1.36 |
| 5.95 | 0.42 | 2.05 | 0.45 | 0.01 | 1.47 | 1.04 |

At 500 K:

| r (Å) | Ga–Ga | Ga–Ba | Ga–Ta | Ba–Ba | Ba–Ta | Ta–Ta |
| --- | --- | --- | --- | --- | --- | --- |
| 2.35 | 0.09 | 0 | 0 | 0 | 0 | 0 |
| 2.45 | 0.61 | 0 | 0.05 | 0 | 0 | 0 |
| 2.55 | 1.90 | 0 | 1.14 | 0 | 0 | 0.08 |
| 2.65 | 3.30 | 0 | 4.23 | 0 | 0 | 2.14 |
| 2.75 | 3.45 | 0 | 6.32 | 0 | 0 | 10.00 |
| 2.85 | 2.67 | 0.01 | 5.18 | 0 | 0 | 13.99 |
| 2.95 | 1.86 | 0.06 | 3.06 | 0 | 0 | 9.62 |
| 3.05 | 1.17 | 0.27 | 1.64 | 0 | 0 | 3.88 |
| 3.15 | 0.71 | 1.08 | 0.69 | 0 | 0 | 2.31 |
| 3.25 | 0.48 | 2.46 | 0.28 | 0 | 0 | 2.27 |
| 3.35 | 0.30 | 4.20 | 0.11 | 0 | 0 | 3.65 |
| 3.45 | 0.24 | 5.71 | 0.03 | 0 | 0 | 4.44 |
| 3.55 | 0.22 | 5.26 | 0.01 | 0 | 0.06 | 4.33 |
| 3.65 | 0.34 | 4.13 | 0.01 | 0 | 0.17 | 2.84 |
| 3.75 | 0.47 | 2.78 | 0.02 | 0 | 0.23 | 1.86 |
| 3.85 | 0.56 | 1.53 | 0.03 | 0 | 0.34 | 2.00 |
| 3.95 | 0.59 | 0.87 | 0.06 | 0.04 | 0.45 | 1.61 |
| 4.05 | 0.58 | 0.58 | 0.10 | 0.16 | 0.55 | 1.07 |
| 4.15 | 0.61 | 0.42 | 0.27 | 0.64 | 0.58 | 0.49 |
| 4.25 | 0.64 | 0.39 | 0.53 | 1.48 | 0.56 | 0.57 |
| 4.35 | 0.88 | 0.38 | 0.77 | 3.16 | 0.49 | 1.68 |
| 4.45 | 1.16 | 0.35 | 0.83 | 4.66 | 0.41 | 3.03 |
| 4.55 | 1.45 | 0.32 | 0.80 | 5.19 | 0.26 | 3.12 |
| 4.65 | 1.56 | 0.30 | 0.97 | 5.31 | 0.10 | 2.07 |
| 4.75 | 1.53 | 0.21 | 1.15 | 3.80 | 0.10 | 2.76 |
| 4.85 | 1.35 | 0.14 | 1.27 | 2.68 | 0.16 | 4.09 |
| 4.95 | 1.28 | 0.11 | 1.29 | 1.52 | 0.39 | 3.24 |
| 5.05 | 1.31 | 0.13 | 1.54 | 0.75 | 0.54 | 1.60 |
| 5.15 | 1.38 | 0.21 | 2.16 | 0.26 | 0.62 | 1.88 |
| 5.25 | 1.34 | 0.33 | 2.42 | 0.08 | 0.33 | 3.65 |
| 5.35 | 1.26 | 0.51 | 2.21 | 0.02 | 0.17 | 5.03 |
| 5.45 | 1.11 | 0.80 | 1.66 | 0 | 0.15 | 3.87 |
| 5.55 | 0.89 | 1.21 | 1.09 | 0 | 0.32 | 2.78 |
| 5.65 | 0.65 | 1.54 | 0.76 | 0 | 0.55 | 2.24 |
| 5.75 | 0.47 | 1.93 | 0.51 | 0 | 0.85 | 1.94 |
| 5.85 | 0.40 | 2.01 | 0.47 | 0.03 | 1.11 | 1.41 |
| 5.95 | 0.45 | 1.93 | 0.44 | 0.07 | 1.33 | 0.97 |

At 675 K:

| r (Å) | Ga–Ga | Ga–Ba | Ga–Ta | Ba–Ba | Ba–Ta | Ta–Ta |
| --- | --- | --- | --- | --- | --- | --- |
| 2.25 | 0.01 | 0 | 0 | 0 | 0 | 0 |
| 2.35 | 0.13 | 0 | 0 | 0 | 0 | 0 |
| 2.45 | 0.82 | 0 | 0.14 | 0 | 0 | 0 |
| 2.55 | 1.96 | 0 | 1.30 | 0 | 0 | 0.35 |
| 2.65 | 3.06 | 0 | 4.06 | 0 | 0 | 2.83 |
| 2.75 | 3.16 | 0 | 5.84 | 0 | 0 | 9.35 |
| 2.85 | 2.55 | 0.02 | 5.10 | 0 | 0 | 12.65 |
| 2.95 | 1.86 | 0.11 | 3.25 | 0 | 0 | 9.69 |
| 3.05 | 1.24 | 0.46 | 1.69 | 0 | 0 | 5.05 |
| 3.15 | 0.80 | 1.33 | 0.85 | 0 | 0 | 2.44 |
| 3.25 | 0.57 | 2.67 | 0.34 | 0 | 0 | 2.38 |
| 3.35 | 0.38 | 4.00 | 0.14 | 0 | 0 | 3.48 |
| 3.45 | 0.29 | 4.81 | 0.07 | 0 | 0.02 | 4.11 |
| 3.55 | 0.31 | 4.89 | 0.04 | 0 | 0.06 | 3.86 |
| 3.65 | 0.33 | 4.00 | 0.02 | 0 | 0.15 | 2.91 |
| 3.75 | 0.44 | 2.86 | 0.02 | 0 | 0.27 | 2.26 |
| 3.85 | 0.53 | 1.84 | 0.04 | 0.02 | 0.33 | 2.11 |
| 3.95 | 0.57 | 1.07 | 0.05 | 0.11 | 0.33 | 1.55 |
| 4.05 | 0.60 | 0.73 | 0.12 | 0.30 | 0.55 | 1.12 |
| 4.15 | 0.62 | 0.57 | 0.29 | 0.75 | 0.51 | 0.69 |
| 4.25 | 0.68 | 0.43 | 0.54 | 1.67 | 0.56 | 0.64 |
| 4.35 | 0.86 | 0.37 | 0.77 | 3.42 | 0.55 | 1.54 |
| 4.45 | 1.11 | 0.32 | 0.77 | 4.08 | 0.39 | 2.60 |
| 4.55 | 1.38 | 0.31 | 0.87 | 4.80 | 0.28 | 2.93 |
| 4.65 | 1.48 | 0.24 | 0.91 | 4.50 | 0.19 | 2.59 |
| 4.75 | 1.54 | 0.23 | 1.14 | 3.85 | 0.14 | 3.01 |
| 4.85 | 1.41 | 0.18 | 1.25 | 2.73 | 0.23 | 3.64 |
| 4.95 | 1.31 | 0.14 | 1.34 | 1.83 | 0.35 | 3.27 |
| 5.05 | 1.31 | 0.16 | 1.61 | 0.99 | 0.41 | 1.85 |
| 5.15 | 1.29 | 0.23 | 1.99 | 0.49 | 0.45 | 2.12 |
| 5.25 | 1.25 | 0.36 | 2.23 | 0.19 | 0.38 | 3.36 |
| 5.35 | 1.23 | 0.56 | 2.14 | 0.09 | 0.24 | 4.24 |
| 5.45 | 1.11 | 0.86 | 1.69 | 0.03 | 0.23 | 4.16 |
| 5.55 | 0.95 | 1.17 | 1.24 | 0.01 | 0.35 | 3.05 |
| 5.65 | 0.72 | 1.52 | 0.87 | 0 | 0.59 | 2.38 |
| 5.75 | 0.55 | 1.77 | 0.61 | 0.02 | 0.81 | 1.86 |
| 5.85 | 0.49 | 1.87 | 0.48 | 0.04 | 1.10 | 1.60 |
| 5.95 | 0.49 | 1.83 | 0.42 | 0.14 | 1.17 | 1.08 |

At 850 K:

| r (Å) | Ga–Ga | Ga–Ba | Ga–Ta | Ba–Ba | Ba–Ta | Ta–Ta |
| --- | --- | --- | --- | --- | --- | --- |
| 2.25 | 0.02 | 0 | 0 | 0 | 0 | 0 |
| 2.35 | 0.23 | 0 | 0.01 | 0 | 0 | 0 |
| 2.45 | 0.97 | 0 | 0.22 | 0 | 0 | 0 |
| 2.55 | 2.01 | 0 | 1.50 | 0 | 0 | 0.54 |
| 2.65 | 2.81 | 0 | 3.90 | 0 | 0 | 3.51 |
| 2.75 | 2.86 | 0 | 5.54 | 0 | 0 | 8.59 |
| 2.85 | 2.47 | 0.02 | 4.78 | 0 | 0 | 11.70 |
| 2.95 | 1.82 | 0.14 | 3.30 | 0 | 0 | 9.56 |
| 3.05 | 1.31 | 0.55 | 1.90 | 0 | 0 | 5.38 |
| 3.15 | 0.89 | 1.36 | 0.96 | 0 | 0 | 3.07 |
| 3.25 | 0.64 | 2.72 | 0.45 | 0 | 0 | 2.88 |
| 3.35 | 0.45 | 3.95 | 0.21 | 0 | 0.01 | 3.39 |
| 3.45 | 0.39 | 4.52 | 0.10 | 0 | 0.03 | 3.67 |
| 3.55 | 0.31 | 4.58 | 0.03 | 0 | 0.07 | 3.74 |
| 3.65 | 0.37 | 3.88 | 0.03 | 0 | 0.13 | 2.99 |
| 3.75 | 0.44 | 2.84 | 0.02 | 0.02 | 0.22 | 2.45 |
| 3.85 | 0.50 | 2.02 | 0.05 | 0.07 | 0.32 | 1.94 |
| 3.95 | 0.55 | 1.23 | 0.06 | 0.22 | 0.41 | 1.59 |
| 4.05 | 0.56 | 0.83 | 0.15 | 0.45 | 0.55 | 1.15 |
| 4.15 | 0.63 | 0.57 | 0.27 | 0.96 | 0.61 | 0.97 |
| 4.25 | 0.75 | 0.50 | 0.51 | 1.98 | 0.47 | 0.89 |
| 4.35 | 0.91 | 0.42 | 0.70 | 2.86 | 0.50 | 1.33 |
| 4.45 | 1.10 | 0.34 | 0.79 | 3.40 | 0.37 | 2.25 |
| 4.55 | 1.32 | 0.29 | 0.83 | 4.15 | 0.32 | 2.81 |
| 4.65 | 1.42 | 0.28 | 1.01 | 4.39 | 0.20 | 2.74 |
| 4.75 | 1.44 | 0.24 | 1.09 | 4.05 | 0.17 | 3.03 |
| 4.85 | 1.45 | 0.19 | 1.18 | 3.00 | 0.23 | 3.36 |
| 4.95 | 1.33 | 0.18 | 1.37 | 2.08 | 0.34 | 3.34 |
| 5.05 | 1.31 | 0.18 | 1.58 | 1.24 | 0.42 | 2.29 |
| 5.15 | 1.28 | 0.22 | 1.89 | 0.57 | 0.44 | 2.25 |
| 5.25 | 1.22 | 0.38 | 2.13 | 0.28 | 0.37 | 3.13 |
| 5.35 | 1.16 | 0.59 | 2.06 | 0.11 | 0.36 | 4.06 |
| 5.45 | 1.11 | 0.82 | 1.71 | 0.07 | 0.27 | 3.91 |
| 5.55 | 0.98 | 1.17 | 1.31 | 0.04 | 0.40 | 3.27 |
| 5.65 | 0.79 | 1.43 | 1.00 | 0.01 | 0.54 | 2.45 |
| 5.75 | 0.60 | 1.68 | 0.67 | 0.01 | 0.79 | 2.03 |
| 5.85 | 0.55 | 1.76 | 0.54 | 0.09 | 0.94 | 1.55 |
| 5.95 | 0.53 | 1.71 | 0.43 | 0.22 | 1.14 | 1.26 |

At 1050 K:

| r (Å) | Ga–Ga | Ga–Ba | Ga–Ta | Ba–Ba | Ba–Ta | Ta–Ta |
| --- | --- | --- | --- | --- | --- | --- |
| 2.15 | 0.01 | 0 | 0 | 0 | 0 | 0 |
| 2.25 | 0.05 | 0 | 0 | 0 | 0 | 0 |
| 2.35 | 0.37 | 0 | 0.02 | 0 | 0 | 0 |
| 2.45 | 1.07 | 0 | 0.30 | 0 | 0 | 0.05 |
| 2.55 | 2.03 | 0 | 1.66 | 0 | 0 | 0.97 |
| 2.65 | 2.55 | 0 | 3.85 | 0 | 0 | 3.56 |
| 2.75 | 2.64 | 0 | 5.14 | 0 | 0 | 8.25 |
| 2.85 | 2.34 | 0.04 | 4.57 | 0 | 0 | 10.81 |
| 2.95 | 1.77 | 0.23 | 3.29 | 0 | 0 | 9.16 |
| 3.05 | 1.35 | 0.68 | 1.97 | 0 | 0 | 5.74 |
| 3.15 | 0.96 | 1.53 | 1.09 | 0 | 0 | 3.96 |
| 3.25 | 0.76 | 2.68 | 0.63 | 0 | 0 | 3.17 |
| 3.35 | 0.54 | 3.62 | 0.29 | 0 | 0 | 3.19 |
| 3.45 | 0.43 | 4.10 | 0.15 | 0 | 0.06 | 3.65 |
| 3.55 | 0.44 | 4.15 | 0.09 | 0.02 | 0.09 | 3.37 |
| 3.65 | 0.39 | 3.69 | 0.05 | 0 | 0.17 | 3.22 |
| 3.75 | 0.45 | 2.87 | 0.04 | 0.08 | 0.22 | 2.26 |
| 3.85 | 0.48 | 2.13 | 0.05 | 0.11 | 0.26 | 2.07 |
| 3.95 | 0.53 | 1.57 | 0.07 | 0.33 | 0.39 | 1.51 |
| 4.05 | 0.56 | 1.03 | 0.15 | 0.51 | 0.50 | 1.28 |
| 4.15 | 0.64 | 0.74 | 0.29 | 0.99 | 0.46 | 1.04 |
| 4.25 | 0.73 | 0.55 | 0.48 | 1.84 | 0.55 | 1.12 |
| 4.35 | 0.90 | 0.47 | 0.70 | 2.66 | 0.42 | 1.41 |
| 4.45 | 1.09 | 0.37 | 0.83 | 3.41 | 0.42 | 1.97 |
| 4.55 | 1.21 | 0.31 | 0.89 | 3.72 | 0.30 | 2.43 |
| 4.65 | 1.33 | 0.27 | 0.97 | 3.87 | 0.24 | 2.93 |
| 4.75 | 1.43 | 0.23 | 1.12 | 3.57 | 0.25 | 3.11 |
| 4.85 | 1.41 | 0.20 | 1.22 | 3.08 | 0.25 | 3.34 |
| 4.95 | 1.34 | 0.20 | 1.36 | 2.34 | 0.30 | 3.09 |
| 5.05 | 1.30 | 0.25 | 1.53 | 1.50 | 0.38 | 2.66 |
| 5.15 | 1.25 | 0.30 | 1.75 | 0.89 | 0.37 | 2.57 |
| 5.25 | 1.20 | 0.43 | 2.00 | 0.68 | 0.38 | 3.06 |
| 5.35 | 1.17 | 0.59 | 1.88 | 0.24 | 0.36 | 3.42 |
| 5.45 | 1.09 | 0.80 | 1.69 | 0.10 | 0.34 | 3.75 |
| 5.55 | 0.97 | 1.05 | 1.40 | 0.07 | 0.41 | 3.17 |
| 5.65 | 0.84 | 1.32 | 1.12 | 0.05 | 0.52 | 2.83 |
| 5.75 | 0.72 | 1.54 | 0.82 | 0.06 | 0.79 | 2.32 |
| 5.85 | 0.63 | 1.64 | 0.62 | 0.10 | 1.05 | 1.69 |
| 5.95 | 0.59 | 1.67 | 0.52 | 0.25 | 1.05 | 1.29 |

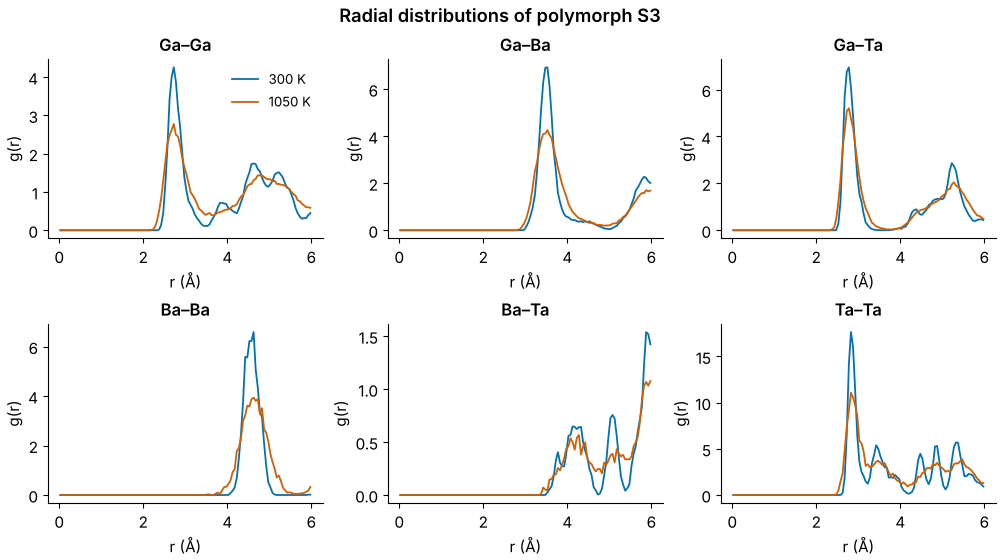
The radial distribution of each pair of elements in polymorph S3, at 300 and 1050 K.

The number of neighbours is the integral of 4πr²ρ g(r) out to the minimum after the first peak, on the finer steps. A peak under 0.8 doesn't count, and a pair is left out unless g(r), smoothed, then falls to under 1 and under 0.6 of the peak within the range gathered.

| T (K) | Pair | Peak (Å) | Height | Minimum (Å) | Of the second round the first | Of the first round the second |
| --- | --- | --- | --- | --- | --- | --- |
| 300 | Ga–Ga | 2.73 | 4.3 | 3.50 | 4.86 | 4.86 |
| 500 | Ga–Ga | 2.68 | 3.6 | 3.55 | 4.92 | 4.92 |
| 675 | Ga–Ga | 2.68 | 3.2 | 3.55 | 4.94 | 4.94 |
| 850 | Ga–Ga | 2.73 | 3.0 | 3.60 | 5.01 | 5.01 |
| 1050 | Ga–Ga | 2.73 | 2.8 | 3.65 | 5.11 | 5.11 |
| 300 | Ga–Ba | 3.53 | 6.9 | 5.00 | 3.50 | 15.15 |
| 500 | Ga–Ba | 3.43 | 5.7 | 5.00 | 3.49 | 15.14 |
| 675 | Ga–Ba | 3.53 | 5.0 | 5.00 | 3.49 | 15.11 |
| 850 | Ga–Ba | 3.53 | 4.7 | 4.95 | 3.47 | 15.02 |
| 1050 | Ga–Ba | 3.53 | 4.3 | 4.95 | 3.45 | 14.95 |
| 300 | Ga–Ta | 2.78 | 7.0 | 3.60 | 2.04 | 6.63 |
| 500 | Ga–Ta | 2.73 | 6.4 | 3.60 | 2.04 | 6.63 |
| 675 | Ga–Ta | 2.78 | 6.0 | 3.70 | 2.04 | 6.65 |
| 850 | Ga–Ta | 2.78 | 5.6 | 3.75 | 2.05 | 6.65 |
| 1050 | Ga–Ta | 2.78 | 5.2 | 3.80 | 2.05 | 6.67 |
| 300 | Ba–Ba | 4.62 | 6.6 | 5.30 | 5.33 | 5.33 |
| 500 | Ba–Ba | 4.58 | 5.6 | 5.70 | 5.33 | 5.33 |
| 675 | Ba–Ba | 4.58 | 5.0 | 5.65 | 5.33 | 5.33 |
| 850 | Ba–Ba | 4.62 | 4.7 | 5.70 | 5.33 | 5.33 |
| 1050 | Ba–Ba | 4.62 | 3.9 | 5.70 | 5.34 | 5.34 |
| 850 | Ta–Ta | 2.83 | 11.9 | 4.25 | 7.56 | 7.56 |

## Vibrational spectra

Each element's spectrum is the power of the Fourier transform of its velocities, in overlapping windows of 4 ps, with the frequencies corrected for the time step. For comparison the 720 harmonic modes of the same box were found at 0 K by finite displacements, up to 7.8 THz, and none is imaginary beyond 0.3i THz. The difference between the two is from expansion and anharmonic motion.

The spectrum of Ga in 1/THz, smoothed by a Gaussian of σ = 0.15 THz, up to 8.9 THz and without the empty rows:

| THz | Harmonic | 300 K | 500 K | 675 K | 850 K | 1050 K |
| --- | --- | --- | --- | --- | --- | --- |
| 0.12 | 0.006 | 0.000 | 0.001 | 0.001 | 0.001 | 0.002 |
| 0.38 | 0.000 | 0.001 | 0.003 | 0.004 | 0.006 | 0.008 |
| 0.62 | 0.003 | 0.007 | 0.015 | 0.015 | 0.019 | 0.023 |
| 0.88 | 0.018 | 0.025 | 0.040 | 0.044 | 0.047 | 0.054 |
| 1.12 | 0.042 | 0.071 | 0.079 | 0.090 | 0.090 | 0.100 |
| 1.38 | 0.095 | 0.134 | 0.126 | 0.131 | 0.131 | 0.139 |
| 1.62 | 0.146 | 0.166 | 0.155 | 0.152 | 0.155 | 0.162 |
| 1.88 | 0.155 | 0.154 | 0.164 | 0.166 | 0.174 | 0.187 |
| 2.12 | 0.160 | 0.154 | 0.175 | 0.185 | 0.202 | 0.212 |
| 2.38 | 0.182 | 0.181 | 0.199 | 0.210 | 0.224 | 0.226 |
| 2.62 | 0.213 | 0.217 | 0.225 | 0.230 | 0.229 | 0.224 |
| 2.88 | 0.246 | 0.237 | 0.228 | 0.226 | 0.223 | 0.214 |
| 3.12 | 0.232 | 0.236 | 0.216 | 0.217 | 0.210 | 0.204 |
| 3.38 | 0.218 | 0.219 | 0.203 | 0.211 | 0.197 | 0.195 |
| 3.62 | 0.206 | 0.183 | 0.182 | 0.198 | 0.186 | 0.187 |
| 3.88 | 0.153 | 0.167 | 0.170 | 0.187 | 0.181 | 0.180 |
| 4.12 | 0.173 | 0.178 | 0.175 | 0.180 | 0.176 | 0.173 |
| 4.38 | 0.189 | 0.181 | 0.175 | 0.173 | 0.170 | 0.166 |
| 4.62 | 0.178 | 0.171 | 0.170 | 0.164 | 0.164 | 0.158 |
| 4.88 | 0.178 | 0.160 | 0.160 | 0.155 | 0.160 | 0.151 |
| 5.12 | 0.165 | 0.156 | 0.152 | 0.152 | 0.159 | 0.150 |
| 5.38 | 0.140 | 0.157 | 0.155 | 0.153 | 0.156 | 0.146 |
| 5.62 | 0.152 | 0.159 | 0.159 | 0.149 | 0.143 | 0.136 |
| 5.88 | 0.165 | 0.161 | 0.155 | 0.136 | 0.123 | 0.121 |
| 6.12 | 0.170 | 0.142 | 0.134 | 0.117 | 0.105 | 0.105 |
| 6.38 | 0.128 | 0.113 | 0.111 | 0.093 | 0.084 | 0.083 |
| 6.62 | 0.111 | 0.083 | 0.080 | 0.064 | 0.061 | 0.063 |
| 6.88 | 0.065 | 0.047 | 0.046 | 0.043 | 0.051 | 0.056 |
| 7.12 | 0.026 | 0.030 | 0.036 | 0.038 | 0.047 | 0.045 |
| 7.38 | 0.021 | 0.036 | 0.036 | 0.033 | 0.034 | 0.029 |
| 7.62 | 0.037 | 0.031 | 0.024 | 0.020 | 0.020 | 0.018 |
| 7.88 | 0.021 | 0.013 | 0.011 | 0.011 | 0.012 | 0.013 |
| 8.12 | 0.002 | 0.005 | 0.006 | 0.008 | 0.009 | 0.010 |
| 8.38 | 0.000 | 0.003 | 0.005 | 0.006 | 0.007 | 0.008 |
| 8.62 | 0.000 | 0.002 | 0.004 | 0.005 | 0.006 | 0.007 |
| 8.88 | 0.000 | 0.002 | 0.003 | 0.004 | 0.005 | 0.006 |

The spectrum of Ba in 1/THz, smoothed by a Gaussian of σ = 0.15 THz, up to 8.9 THz and without the empty rows:

| THz | Harmonic | 300 K | 500 K | 675 K | 850 K | 1050 K |
| --- | --- | --- | --- | --- | --- | --- |
| 0.12 | 0.011 | 0.000 | 0.001 | 0.001 | 0.001 | 0.002 |
| 0.38 | 0.001 | 0.002 | 0.005 | 0.004 | 0.007 | 0.009 |
| 0.62 | 0.006 | 0.010 | 0.024 | 0.017 | 0.021 | 0.028 |
| 0.88 | 0.027 | 0.030 | 0.053 | 0.050 | 0.052 | 0.069 |
| 1.12 | 0.045 | 0.079 | 0.095 | 0.115 | 0.120 | 0.146 |
| 1.38 | 0.114 | 0.192 | 0.185 | 0.210 | 0.223 | 0.246 |
| 1.62 | 0.258 | 0.317 | 0.310 | 0.323 | 0.329 | 0.371 |
| 1.88 | 0.391 | 0.406 | 0.434 | 0.458 | 0.428 | 0.476 |
| 2.12 | 0.540 | 0.481 | 0.483 | 0.519 | 0.515 | 0.508 |
| 2.38 | 0.520 | 0.502 | 0.476 | 0.486 | 0.518 | 0.475 |
| 2.62 | 0.488 | 0.462 | 0.462 | 0.424 | 0.437 | 0.404 |
| 2.88 | 0.413 | 0.395 | 0.400 | 0.340 | 0.351 | 0.325 |
| 3.12 | 0.318 | 0.322 | 0.313 | 0.273 | 0.272 | 0.243 |
| 3.38 | 0.269 | 0.240 | 0.223 | 0.210 | 0.192 | 0.174 |
| 3.62 | 0.177 | 0.151 | 0.141 | 0.148 | 0.130 | 0.130 |
| 3.88 | 0.099 | 0.099 | 0.092 | 0.106 | 0.096 | 0.096 |
| 4.12 | 0.080 | 0.079 | 0.070 | 0.077 | 0.073 | 0.067 |
| 4.38 | 0.064 | 0.064 | 0.058 | 0.060 | 0.056 | 0.051 |
| 4.62 | 0.053 | 0.048 | 0.045 | 0.046 | 0.042 | 0.041 |
| 4.88 | 0.038 | 0.032 | 0.033 | 0.033 | 0.032 | 0.031 |
| 5.12 | 0.024 | 0.023 | 0.023 | 0.025 | 0.025 | 0.024 |
| 5.38 | 0.014 | 0.018 | 0.018 | 0.020 | 0.020 | 0.019 |
| 5.62 | 0.014 | 0.014 | 0.015 | 0.015 | 0.015 | 0.014 |
| 5.88 | 0.011 | 0.011 | 0.012 | 0.010 | 0.010 | 0.011 |
| 6.12 | 0.009 | 0.007 | 0.008 | 0.007 | 0.007 | 0.008 |
| 6.38 | 0.004 | 0.004 | 0.004 | 0.005 | 0.005 | 0.006 |
| 6.62 | 0.001 | 0.002 | 0.003 | 0.003 | 0.003 | 0.004 |
| 6.88 | 0.000 | 0.001 | 0.002 | 0.002 | 0.003 | 0.003 |
| 7.12 | 0.000 | 0.001 | 0.001 | 0.002 | 0.002 | 0.002 |
| 7.38 | 0.000 | 0.001 | 0.001 | 0.001 | 0.001 | 0.002 |
| 7.62 | 0.000 | 0.000 | 0.001 | 0.001 | 0.001 | 0.001 |
| 7.88 | 0.000 | 0.000 | 0.001 | 0.001 | 0.001 | 0.001 |
| 8.12 | 0.000 | 0.000 | 0.000 | 0.001 | 0.001 | 0.001 |
| 8.38 | 0.000 | 0.000 | 0.000 | 0.000 | 0.001 | 0.001 |
| 8.62 | 0.000 | 0.000 | 0.000 | 0.000 | 0.000 | 0.001 |

The spectrum of Ta in 1/THz, smoothed by a Gaussian of σ = 0.15 THz, up to 8.9 THz and without the empty rows:

| THz | Harmonic | 300 K | 500 K | 675 K | 850 K | 1050 K |
| --- | --- | --- | --- | --- | --- | --- |
| 0.12 | 0.014 | 0.000 | 0.000 | 0.001 | 0.001 | 0.001 |
| 0.38 | 0.001 | 0.001 | 0.003 | 0.003 | 0.006 | 0.007 |
| 0.62 | 0.005 | 0.006 | 0.016 | 0.011 | 0.017 | 0.021 |
| 0.88 | 0.020 | 0.019 | 0.036 | 0.034 | 0.041 | 0.052 |
| 1.12 | 0.044 | 0.056 | 0.067 | 0.076 | 0.084 | 0.094 |
| 1.38 | 0.095 | 0.116 | 0.101 | 0.116 | 0.119 | 0.120 |
| 1.62 | 0.128 | 0.140 | 0.115 | 0.130 | 0.133 | 0.132 |
| 1.88 | 0.125 | 0.123 | 0.127 | 0.134 | 0.144 | 0.157 |
| 2.12 | 0.123 | 0.130 | 0.156 | 0.161 | 0.175 | 0.199 |
| 2.38 | 0.163 | 0.169 | 0.191 | 0.195 | 0.210 | 0.226 |
| 2.62 | 0.188 | 0.197 | 0.210 | 0.218 | 0.227 | 0.235 |
| 2.88 | 0.203 | 0.226 | 0.232 | 0.245 | 0.248 | 0.247 |
| 3.12 | 0.268 | 0.282 | 0.270 | 0.271 | 0.264 | 0.261 |
| 3.38 | 0.280 | 0.300 | 0.291 | 0.291 | 0.271 | 0.275 |
| 3.62 | 0.273 | 0.275 | 0.276 | 0.294 | 0.280 | 0.274 |
| 3.88 | 0.273 | 0.252 | 0.250 | 0.257 | 0.265 | 0.255 |
| 4.12 | 0.249 | 0.230 | 0.231 | 0.222 | 0.237 | 0.235 |
| 4.38 | 0.206 | 0.218 | 0.224 | 0.225 | 0.221 | 0.214 |
| 4.62 | 0.203 | 0.217 | 0.229 | 0.221 | 0.195 | 0.172 |
| 4.88 | 0.248 | 0.196 | 0.187 | 0.172 | 0.148 | 0.126 |
| 5.12 | 0.186 | 0.143 | 0.117 | 0.115 | 0.109 | 0.102 |
| 5.38 | 0.091 | 0.097 | 0.090 | 0.092 | 0.094 | 0.095 |
| 5.62 | 0.071 | 0.086 | 0.092 | 0.090 | 0.092 | 0.089 |
| 5.88 | 0.086 | 0.094 | 0.098 | 0.089 | 0.085 | 0.080 |
| 6.12 | 0.091 | 0.097 | 0.095 | 0.083 | 0.074 | 0.071 |
| 6.38 | 0.095 | 0.094 | 0.085 | 0.070 | 0.059 | 0.058 |
| 6.62 | 0.096 | 0.076 | 0.064 | 0.049 | 0.043 | 0.045 |
| 6.88 | 0.063 | 0.043 | 0.036 | 0.031 | 0.038 | 0.040 |
| 7.12 | 0.026 | 0.026 | 0.028 | 0.028 | 0.036 | 0.033 |
| 7.38 | 0.017 | 0.031 | 0.028 | 0.025 | 0.025 | 0.020 |
| 7.62 | 0.032 | 0.027 | 0.019 | 0.015 | 0.013 | 0.012 |
| 7.88 | 0.018 | 0.011 | 0.008 | 0.007 | 0.008 | 0.008 |
| 8.12 | 0.001 | 0.003 | 0.004 | 0.005 | 0.005 | 0.006 |
| 8.38 | 0.000 | 0.002 | 0.003 | 0.004 | 0.004 | 0.005 |
| 8.62 | 0.000 | 0.001 | 0.002 | 0.003 | 0.003 | 0.004 |
| 8.88 | 0.000 | 0.001 | 0.002 | 0.002 | 0.003 | 0.003 |

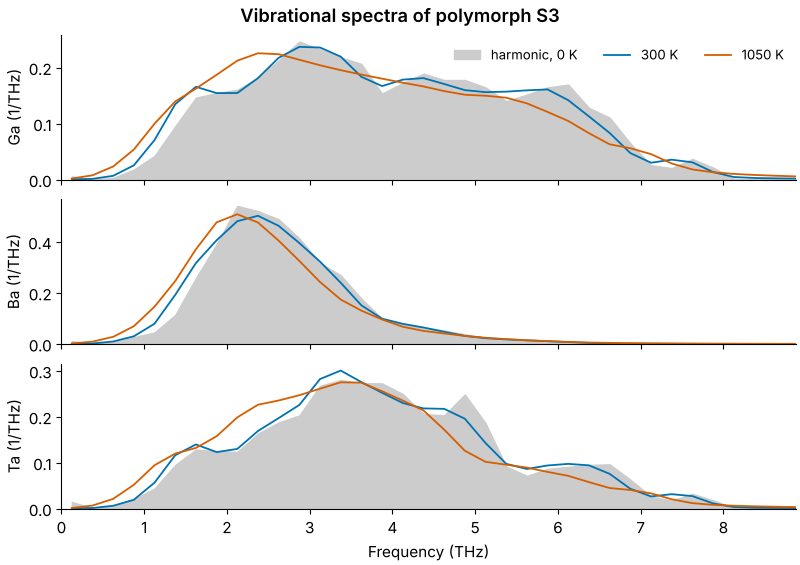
Each element's vibrational spectrum in polymorph S3, from its velocities at 300 and 1050 K, over the harmonic spectrum of the same box at 0 K (grey). Each curve has an area of 1.

Each element's mean frequency is the first moment of its spectrum before smoothing, from 0.2 THz to a quarter above the highest harmonic mode. Broad tails count in it, so it can rise while the peaks fall. The table has it in THz, with the error from the scatter between parts of the run, and its change from the harmonic one.

| Element | Harmonic | 300 K | 500 K | 675 K | 850 K | 1050 K |
| --- | --- | --- | --- | --- | --- | --- |
| Ga | 4.01 | 3.92 ± 0.03 (−2.2%) | 3.89 ± 0.03 (−3.1%) | 3.81 ± 0.01 (−4.9%) | 3.79 ± 0.04 (−5.4%) | 3.75 ± 0.02 (−6.4%) |
| Ba | 2.66 | 2.61 ± 0.01 (−1.8%) | 2.58 ± 0.02 (−3.0%) | 2.56 ± 0.01 (−3.9%) | 2.53 ± 0.02 (−4.7%) | 2.48 ± 0.01 (−6.7%) |
| Ta | 3.89 | 3.85 ± 0.04 (−1.2%) | 3.79 ± 0.03 (−2.7%) | 3.71 ± 0.01 (−4.7%) | 3.66 ± 0.03 (−6.1%) | 3.60 ± 0.03 (−7.7%) |
